# Infrared spectrum and reflectivity: Na5Zn3CuSi3Se3Cl18, polymorph F1

The nominal charges in Na5Zn3CuSi3Se3Cl18 are Na +1, Zn +2, Cu +1, Si +4, Se -2 and Cl -1.

The state of this polymorph that was run is F1-1.

## The lines

A vibration absorbs infrared light if it moves charge. Its dipole p is the sum over the atoms of the Born charge times the mass-weighted eigenvector over the root of the mass. The modes are from r²SCAN+rVV10 and the Born charges from r²SCAN, both in our DFT code. A line's strength, averaged over directions, is 974.88 |p|² in km/mol of cells, with p in e/√amu. For the strongest, at 524 cm⁻¹ (A), that is 974.88 × 0.65842 = 641.9 km/mol, and the cell holds one formula unit.

| cm⁻¹ | µm | Symmetry | Strength (km/mol per formula unit) | Share of all (%) | Share along x, y, z (%) | Kinetic energy and motion |
| --- | --- | --- | --- | --- | --- | --- |
| 25.2 | 397.1 | A | 5.77 | 0.1 | 1 97 2 | Cl 73% |
| 29.9 | 333.9 | A | 1.10 | 0.0 | 12 0 88 | Cl 64% |
| 32.6 | 307.1 | A | 0.862 | 0.0 | 0 11 89 | Cl 58%, Se 20% |
| 38.4 | 260.3 | A | 3.62 | 0.1 | 2 0 98 | Cl 70% |
| 39.7 | 251.7 | A | 3.40 | 0.1 | 0 8 92 | Cl 53%, Se 15% |
| 41.9 | 238.5 | A | 3.32 | 0.1 | 52 33 15 | Cl 61% |
| 45.0 | 222.0 | A | 5.78 | 0.1 | 15 50 34 | Cl 54% |
| 45.3 | 220.7 | A | 5.25 | 0.1 | 27 68 5 | Cl 67% |
| 48.0 | 208.4 | A | 1.04 | 0.0 | 33 24 43 | Cl 51%, Se 23% |
| 49.7 | 201.4 | A | 4.47 | 0.1 | 4 59 36 | Cl 53%, Se 17% |
| 52.1 | 192.0 | A | 7.20 | 0.1 | 42 44 15 | Cl 61%, Na 16% |
| 54.5 | 183.4 | A | 0.386 | 0.0 | 74 26 0 | Cl 48%, Se 25%, Zn 19% |
| 57.6 | 173.7 | A | 10.1 | 0.2 | 3 89 8 | Cl 57%, Zn 16% |
| 59.5 | 168.0 | A | 4.44 | 0.1 | 12 88 0 | Cl 52%, Zn 18% |
| 62.0 | 161.3 | A | 11.8 | 0.2 | 2 55 43 | Cl 47%, Se 17%, Na 16% |
| 64.7 | 154.6 | A | 4.00 | 0.1 | 13 55 32 | Cl 56%, Na 18% |
| 65.7 | 152.3 | A | 3.69 | 0.1 | 6 63 31 | Cl 59%, Se 17% |
| 65.9 | 151.8 | A | 5.81 | 0.1 | 81 16 3 | Cl 52%, Zn 17% |
| 69.0 | 145.0 | A | 1.57 | 0.0 | 6 93 1 | Cu 52%, Cl 33% |
| 73.2 | 136.6 | A | 1.08 | 0.0 | 78 21 1 | Cl 66%, Na 22% |
| 74.8 | 133.7 | A | 1.55 | 0.0 | 2 20 78 | Cl 55%, Na 16% |
| 76.2 | 131.2 | A | 5.42 | 0.1 | 13 22 65 | Cl 42%, Na 26% |
| 79.8 | 125.3 | A | 7.70 | 0.1 | 0 76 24 | Cl 50%, Na 22% |
| 82.4 | 121.3 | A | 32.2 | 0.6 | 24 74 2 | Cl 48%, Na 27%, Zn 19% |
| 84.2 | 118.8 | A | 3.54 | 0.1 | 65 31 4 | Cl 44%, Na 30% |
| 86.6 | 115.5 | A | 2.33 | 0.0 | 94 6 0 | Cl 48%, Na 27%, Zn 17% |
| 87.2 | 114.7 | A | 1.19 | 0.0 | 11 11 79 | Cl 59%, Na 21% |
| 91.4 | 109.4 | A | 5.80 | 0.1 | 22 69 10 | Cl 59% |
| 94.1 | 106.3 | A | 4.21 | 0.1 | 0 55 45 | Cl 60%, Na 19% |
| 100.7 | 99.3 | A | 18.6 | 0.4 | 97 2 1 | Cl 54%, Na 30% |
| 102.6 | 97.5 | A | 53.7 | 1.0 | 17 57 27 | Cl 54%, Na 27% |
| 103.4 | 96.7 | A | 19.2 | 0.4 | 5 1 95 | Cl 67%, Na 20% |
| 109.2 | 91.6 | A | 21.0 | 0.4 | 82 9 9 | Cl 57%, Na 29% |
| 111.1 | 90.0 | A | 5.78 | 0.1 | 72 16 12 | Cl 46%, Na 32%, Zn 19% |
| 112.8 | 88.6 | A | 1.40 | 0.0 | 21 78 1 | Cl 51%, Na 39% |
| 115.0 | 87.0 | A | 49.8 | 1.0 | 1 5 94 | Cl 50%, Na 29% |
| 119.5 | 83.7 | A | 15.2 | 0.3 | 47 44 8 | Cl 65%, Na 18% |
| 121.3 | 82.4 | A | 54.4 | 1.0 | 75 19 5 | Cl 71%, Na 26% |
| 122.4 | 81.7 | A | 5.73 | 0.1 | 74 25 1 | Cl 58%, Na 24% |
| 126.6 | 79.0 | A | 2.71 | 0.1 | 5 81 14 | Cl 60%, Na 22% |
| 130.7 | 76.5 | A | 13.1 | 0.2 | 46 54 0 | Cl 68%, Na 18% |
| 131.5 | 76.1 | A | 8.15 | 0.2 | 95 2 3 | Cl 58%, Na 27% |
| 133.4 | 75.0 | A | 5.40 | 0.1 | 37 4 59 | Cl 66%, Na 20% |
| 134.1 | 74.5 | A | 6.45 | 0.1 | 66 0 34 | Cl 58%, Na 27% |
| 138.0 | 72.5 | A | 3.07 | 0.1 | 83 9 7 | Cl 68%, Na 20% |
| 139.9 | 71.5 | A | 50.9 | 1.0 | 27 0 72 | Cl 52%, Na 37% |
| 141.9 | 70.5 | A | 20.7 | 0.4 | 11 86 3 | Cl 54%, Na 39% |
| 146.6 | 68.2 | A | 24.2 | 0.5 | 73 26 1 | Cl 67%, Na 16% |
| 150.1 | 66.6 | A | 19.7 | 0.4 | 75 12 13 | Cl 48%, Na 41% |
| 154.6 | 64.7 | A | 26.4 | 0.5 | 67 16 17 | Cl 59%, Na 25% |
| 157.2 | 63.6 | A | 127 | 2.4 | 5 60 34 | Cl 63%, Na 28% |
| 159.0 | 62.9 | A | 77.6 | 1.5 | 75 4 20 | Cl 63%, Na 30% |
| 161.4 | 61.9 | A | 2.58 | 0.0 | 14 14 72 | Cl 49%, Se 22% |
| 164.6 | 60.8 | A | 31.6 | 0.6 | 85 4 11 | Cl 67%, Na 23% |
| 169.7 | 58.9 | A | 76.6 | 1.5 | 5 95 0 | Cl 49%, Na 45% |
| 174.2 | 57.4 | A | 9.86 | 0.2 | 3 63 33 | Cl 65%, Na 16% |
| 180.2 | 55.5 | A | 24.3 | 0.5 | 0 74 26 | Cl 46%, Se 29% |
| 185.1 | 54.0 | A | 32.6 | 0.6 | 4 59 36 | Cl 58%, Se 26% |
| 190.7 | 52.4 | A | 25.2 | 0.5 | 61 28 11 | Cl 45%, Se 23%, Cu 17% |
| 191.2 | 52.3 | A | 99.0 | 1.9 | 6 4 90 | Cl 48%, Na 35% |
| 192.7 | 51.9 | A | 3.63 | 0.1 | 14 11 75 | Cl 62%, Se 21% |
| 196.1 | 51.0 | A | 88.3 | 1.7 | 0 42 58 | Cl 57%, Se 22% |
| 197.4 | 50.7 | A | 13.9 | 0.3 | 13 45 41 | Cl 60%, Se 15% |
| 199.4 | 50.1 | A | 5.44 | 0.1 | 33 28 40 | Cl 62% |
| 199.9 | 50.0 | A | 25.9 | 0.5 | 52 8 40 | Cl 58% |
| 206.7 | 48.4 | A | 24.7 | 0.5 | 1 0 99 | Cl 59% |
| 208.3 | 48.0 | A | 6.53 | 0.1 | 42 1 57 | Cl 67% |
| 209.2 | 47.8 | A | 93.4 | 1.8 | 42 2 55 | Cl 61% |
| 216.9 | 46.1 | A | 54.2 | 1.0 | 0 7 93 | Cl 45%, Se 21% |
| 222.7 | 44.9 | A | 23.5 | 0.4 | 75 1 24 | Cl 46%, Se 31% |
| 224.9 | 44.5 | A | 23.4 | 0.4 | 1 60 39 | Cl 42%, Se 26% |
| 226.6 | 44.1 | A | 141 | 2.7 | 94 0 6 | Na 62%, Cl 33% |
| 230.4 | 43.4 | A | 5.43 | 0.1 | 0 10 90 | Cl 41%, Se 34% |
| 236.6 | 42.3 | A | 89.2 | 1.7 | 38 18 44 | Na 52%, Cl 37% |
| 243.0 | 41.2 | A | 82.5 | 1.6 | 62 1 37 | Na 60%, Cl 33% |
| 255.8 | 39.1 | A | 121 | 2.3 | 0 19 81 | Cl 69%, Zn 25% |
| 257.2 | 38.9 | A | 60.9 | 1.2 | 58 24 19 | Cl 68%, Zn 23% |
| 261.8 | 38.2 | A | 69.9 | 1.3 | 11 87 2 | Cl 67%, Zn 29% |
| 270.9 | 36.9 | A | 72.6 | 1.4 | 25 41 34 | Cl 74%, Zn 17% |
| 273.0 | 36.6 | A | 87.7 | 1.7 | 57 22 22 | Cl 78% |
| 282.5 | 35.4 | A | 101 | 1.9 | 0 100 0 | Cl 72%, Zn 24% |
| 292.5 | 34.2 | A | 111 | 2.1 | 8 8 84 | Cl 64%, Zn 32% |
| 294.5 | 34.0 | A | 57.6 | 1.1 | 87 13 0 | Cl 62%, Zn 34% |
| 308.8 | 32.4 | A | 126 | 2.4 | 20 76 4 | Cl 67%, Zn 31% |
| 341.6 | 29.3 | A | 5.38 | 0.1 | 40 33 27 | Cl 72%, Se 18% |
| 347.5 | 28.8 | A | 11.4 | 0.2 | 3 89 8 | Cl 69%, Se 18% |
| 352.6 | 28.4 | A | 5.53 | 0.1 | 4 94 2 | Cl 73%, Se 18% |
| 510.5 | 19.6 | A | 363 | 6.9 | 6 47 47 | Si 68%, Cl 30%; stretches Si–Cl |
| 523.9 | 19.1 | A | 642 | 12.2 | 0 89 11 | Si 69%, Cl 27%; stretches Si–Cl |
| 530.0 | 18.9 | A | 264 | 5.0 | 85 0 15 | Si 67%, Cl 31%; stretches Si–Cl |
| 536.6 | 18.6 | A | 78.9 | 1.5 | 2 76 22 | Si 71%, Cl 24%; stretches Si–Cl |
| 548.1 | 18.2 | A | 326 | 6.2 | 2 20 78 | Si 66%, Cl 32%; stretches Si–Cl |
| 554.8 | 18.0 | A | 283 | 5.4 | 24 73 2 | Si 67%, Cl 31%; stretches Si–Cl |
| 562.4 | 17.8 | A | 214 | 4.1 | 88 3 10 | Si 66%, Cl 34%; stretches Si–Cl |
| 578.7 | 17.3 | A | 447 | 8.5 | 60 1 39 | Si 66%, Cl 33%; stretches Si–Cl |
| 585.4 | 17.1 | A | 34.1 | 0.7 | 40 55 6 | Si 66%, Cl 34%; stretches Si–Cl |

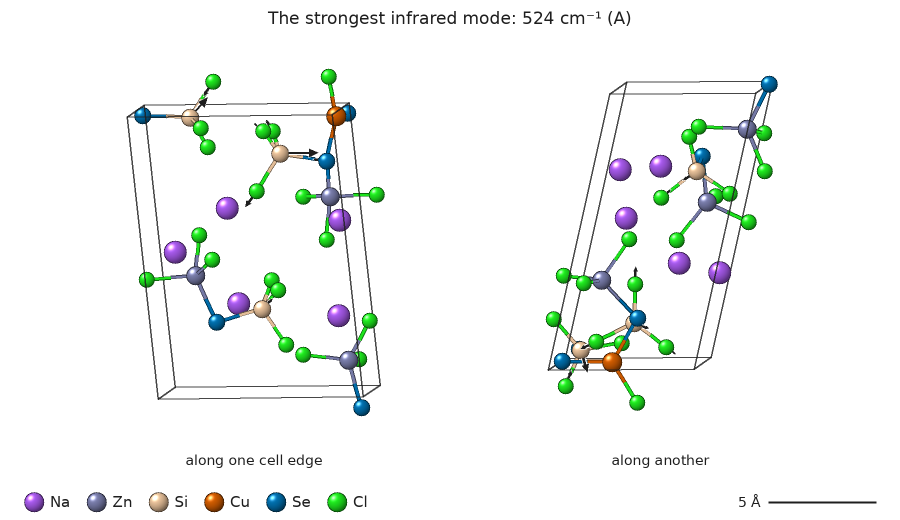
The strongest infrared mode of polymorph F1 of Na5Zn3CuSi3Se3Cl18, at 524 cm⁻¹ (A). Its kinetic energy and motion: Si 69%, Cl 27%; stretches Si–Cl. The arrows give the atoms' displacements, much enlarged and seen along two edges of the cell. Those under 15% of the largest are left out.

## The spectrum

A line's oscillator tensor is S(αβ) = 4π(e²/4πε₀) p(α) p(β)/V, with e²/4πε₀ = 14.400 eV Å and V = 836.52 Å³, times 521.47² to put it in cm⁻². With ε∞, from the permittivity's run, in the last row:

| cm⁻¹ | S xx | yy | zz | yz | xz | xy |
| --- | --- | --- | --- | --- | --- | --- |
| 25.2 | 3 | 339 | 7 | 49 | -4 | -31 |
| 29.9 | 8 | 0 | 58 | 1 | 22 | 0 |
| 32.6 | 0 | 6 | 46 | 16 | -3 | -1 |
| 38.4 | 5 | 0 | 213 | -1 | -33 | 0 |
| 39.7 | 0 | 16 | 188 | 56 | 6 | 2 |
| 41.9 | 104 | 67 | 30 | -45 | 56 | -83 |
| 45.0 | 54 | 176 | 119 | -145 | 80 | -97 |
| 45.3 | 85 | 215 | 17 | -60 | 38 | -135 |
| 48.0 | 21 | 15 | 27 | -20 | -24 | 18 |
| 49.7 | 11 | 160 | 98 | -125 | -33 | 43 |
| 52.1 | 181 | 189 | 64 | 110 | -107 | -185 |
| 54.5 | 17 | 6 | 0 | 0 | 0 | -10 |
| 57.6 | 21 | 543 | 48 | -161 | 32 | -108 |
| 59.5 | 33 | 235 | 0 | -7 | -3 | 88 |
| 62.0 | 14 | 393 | 307 | -347 | 66 | -75 |
| 64.7 | 30 | 133 | 78 | -102 | -49 | 63 |
| 65.7 | 12 | 140 | 70 | -99 | 30 | -42 |
| 65.9 | 283 | 57 | 10 | 24 | -54 | -127 |
| 69.0 | 6 | 88 | 1 | -8 | 2 | -22 |
| 73.2 | 51 | 14 | 0 | -3 | 5 | -27 |
| 74.8 | 2 | 18 | 73 | 37 | -13 | -6 |
| 76.2 | 43 | 73 | 211 | -124 | -95 | 56 |
| 79.8 | 0 | 353 | 111 | -198 | -5 | 8 |
| 82.4 | 473 | 1430 | 39 | 236 | -136 | -823 |
| 84.2 | 139 | 66 | 8 | 23 | -33 | -96 |
| 86.6 | 133 | 8 | 0 | 0 | -1 | 33 |
| 87.2 | 8 | 8 | 56 | 21 | -21 | -8 |
| 91.4 | 75 | 241 | 34 | 90 | -50 | -135 |
| 94.1 | 0 | 140 | 114 | -126 | -4 | 4 |
| 100.7 | 1086 | 27 | 6 | -12 | 78 | -173 |
| 102.6 | 547 | 1834 | 862 | -1257 | -687 | 1002 |
| 103.4 | 56 | 8 | 1093 | 91 | 247 | 21 |
| 109.2 | 1037 | 116 | 114 | -115 | -343 | 347 |
| 111.1 | 251 | 57 | 41 | -48 | -101 | 119 |
| 112.8 | 17 | 66 | 1 | -9 | -5 | 34 |
| 115.0 | 29 | 139 | 2838 | 629 | -285 | -63 |
| 119.5 | 433 | 405 | 77 | 176 | 182 | 419 |
| 121.3 | 2477 | 631 | 174 | 331 | -656 | -1250 |
| 122.4 | 256 | 85 | 5 | -21 | 36 | -147 |
| 126.6 | 7 | 133 | 23 | 56 | 13 | 31 |
| 130.7 | 364 | 424 | 1 | 15 | 14 | 393 |
| 131.5 | 466 | 11 | 15 | -13 | -84 | 70 |
| 133.4 | 120 | 14 | 192 | 51 | -152 | -41 |
| 134.1 | 257 | 0 | 132 | -3 | -184 | 4 |
| 138.0 | 155 | 17 | 14 | -15 | -46 | 51 |
| 139.9 | 844 | 4 | 2222 | 89 | 1369 | 55 |
| 141.9 | 132 | 1080 | 37 | -199 | -70 | 378 |
| 146.6 | 1066 | 377 | 17 | -80 | 134 | -634 |
| 150.1 | 889 | 142 | 156 | 148 | -372 | -355 |
| 154.6 | 1061 | 256 | 276 | -266 | 541 | -521 |
| 157.2 | 419 | 4629 | 2620 | -3483 | -1048 | 1393 |
| 159.0 | 3531 | 202 | 949 | -437 | 1830 | -844 |
| 161.4 | 21 | 22 | 112 | -50 | 49 | -22 |
| 164.6 | 1621 | 84 | 201 | 130 | -570 | -369 |
| 169.7 | 223 | 4390 | 7 | 175 | 39 | 991 |
| 174.2 | 21 | 377 | 197 | -273 | 64 | -88 |
| 180.2 | 2 | 1076 | 386 | -644 | -27 | 45 |
| 185.1 | 86 | 1165 | 717 | -914 | 249 | -317 |
| 190.7 | 925 | 420 | 173 | 269 | 399 | 623 |
| 191.2 | 380 | 245 | 5350 | 1146 | -1425 | -305 |
| 192.7 | 31 | 23 | 165 | 62 | 71 | 27 |
| 196.1 | 0 | 2240 | 3089 | -2631 | 15 | -12 |
| 197.4 | 113 | 382 | 345 | 363 | 197 | 208 |
| 199.4 | 107 | 91 | 130 | -109 | -118 | 99 |
| 199.9 | 807 | 130 | 623 | 285 | -709 | -324 |
| 206.7 | 21 | 0 | 1468 | 15 | 177 | 2 |
| 208.3 | 167 | 2 | 224 | 22 | -194 | -19 |
| 209.2 | 2384 | 134 | 3118 | 645 | -2727 | -564 |
| 216.9 | 3 | 216 | 3050 | -811 | 100 | -27 |
| 222.7 | 1066 | 10 | 343 | 60 | 605 | 105 |
| 224.9 | 18 | 844 | 547 | -680 | 98 | -122 |
| 226.6 | 8011 | 4 | 478 | 44 | 1956 | 179 |
| 230.4 | 0 | 32 | 296 | -97 | -9 | 3 |
| 236.6 | 2026 | 988 | 2371 | -1530 | 2191 | -1414 |
| 243.0 | 3085 | 63 | 1828 | 339 | 2375 | 441 |
| 255.8 | 35 | 1375 | 5919 | 2853 | -453 | -218 |
| 257.2 | 2113 | 874 | 686 | 774 | 1204 | 1359 |
| 261.8 | 450 | 3689 | 81 | 545 | 190 | 1289 |
| 270.9 | 1103 | 1797 | 1483 | 1632 | 1279 | 1408 |
| 273.0 | 2993 | 1146 | 1150 | 1148 | -1855 | -1852 |
| 282.5 | 7 | 6098 | 3 | -126 | 4 | -211 |
| 292.5 | 566 | 511 | 5594 | -1690 | -1779 | 538 |
| 294.5 | 3018 | 443 | 15 | 82 | 214 | 1156 |
| 308.8 | 1501 | 5811 | 292 | -1304 | 663 | -2954 |
| 341.6 | 129 | 107 | 88 | -97 | -107 | 118 |
| 347.5 | 20 | 613 | 57 | -186 | 34 | -111 |
| 352.6 | 15 | 312 | 7 | -46 | -10 | 68 |
| 510.5 | 1333 | 10259 | 10318 | -10289 | 3709 | -3698 |
| 523.9 | 108 | 34489 | 4133 | 11940 | -668 | -1929 |
| 530.0 | 13587 | 0 | 2350 | 12 | -5651 | -28 |
| 536.6 | 82 | 3622 | 1060 | 1959 | -296 | -546 |
| 548.1 | 480 | 3860 | 15338 | -7694 | -2714 | 1362 |
| 554.8 | 4180 | 12515 | 391 | 2213 | -1279 | -7233 |
| 562.4 | 11360 | 326 | 1246 | -637 | -3762 | 1923 |
| 578.7 | 16137 | 350 | 10485 | 1915 | 13007 | 2376 |
| 585.4 | 820 | 1125 | 115 | 360 | -307 | -960 |
| ε∞ | 2.888 | 2.909 | 2.883 | -0.011 | 0.019 | -0.067 |

Each line is a damped oscillator, which adds S/(ω₀² − ω² − iγω) to ε∞. A harmonic calculation gives no γ, so for drawing and tabulating the curves it is set to 3 cm⁻¹ plus 2% of ω₀, which is a setting and not a result. The peaks' heights rest on that, and their areas don't. With the complex index N = √ε, the reflectivity at normal incidence is |(N − 1)/(N + 1)|² and the absorption coefficient is 4πω Im N, with ω in cm⁻¹. Where a line is strong enough for its longitudinal frequency to lie well above it compared with the damping, the real part of the permittivity along its polarisation is negative over much of the range between the two, so light of that polarisation is strongly reflected there (a reststrahlen band), with a peak reflectivity that depends on the assumed damping. The permittivity has off-diagonal entries, which mix the polarisations, so these curves from its diagonal are approximate.

| cm⁻¹ | ε xx (real, imaginary) | ε yy (real, imaginary) | ε zz (real, imaginary) | Reflectivity along x, y, z (%) | Mean absorption (cm⁻¹) |
| --- | --- | --- | --- | --- | --- |
| 8 | 5.04, 0.01 | 6.18, 0.04 | 5.38, 0.02 | 14.7 18.2 15.8 | 0.489 |
| 16 | 5.09, 0.02 | 6.55, 0.16 | 5.49, 0.05 | 14.9 19.2 16.1 | 3.11 |
| 24 | 5.20, 0.06 | 7.73, 2.79 | 5.81, 0.19 | 15.2 24.0 17.1 | 55.0 |
| 32 | 5.31, 0.11 | 5.40, 0.41 | 5.85, 0.84 | 15.6 16.0 17.5 | 38.5 |
| 40 | 5.82, 0.52 | 6.71, 0.80 | 4.59, 2.37 | 17.3 19.8 16.5 | 134 |
| 48 | 5.06, 0.70 | 5.70, 1.75 | 4.65, 0.96 | 15.0 18.1 14.0 | 149 |
| 56 | 4.88, 0.48 | 6.51, 2.39 | 4.94, 0.52 | 14.3 21.0 14.5 | 161 |
| 64 | 5.50, 0.91 | 3.91, 2.28 | 4.45, 1.19 | 16.6 14.7 13.7 | 276 |
| 72 | 5.14, 0.46 | 4.73, 0.81 | 5.00, 0.46 | 15.2 14.1 14.7 | 117 |
| 80 | 5.94, 0.92 | 6.11, 3.08 | 4.74, 0.71 | 17.8 21.3 14.0 | 321 |
| 88 | 4.96, 0.83 | 3.47, 1.14 | 5.28, 0.46 | 14.9 10.4 15.6 | 217 |
| 96 | 6.33, 0.94 | 4.54, 1.02 | 6.09, 0.79 | 18.9 13.8 18.2 | 235 |
| 104 | 4.58, 2.31 | 2.65, 2.97 | 4.49, 3.64 | 16.3 15.5 19.9 | 933 |
| 112 | 4.33, 1.98 | 3.80, 0.93 | 6.06, 2.68 | 14.9 11.2 20.4 | 578 |
| 120 | 5.73, 4.33 | 4.26, 1.81 | 2.62, 1.58 | 23.4 14.3 9.3 | 881 |
| 128 | 3.70, 1.59 | 4.07, 0.94 | 4.13, 0.65 | 12.2 12.1 11.9 | 426 |
| 136 | 4.03, 1.63 | 4.65, 0.74 | 5.23, 1.54 | 13.3 13.8 16.5 | 514 |
| 144 | 4.50, 1.88 | 4.61, 1.60 | 3.43, 1.35 | 15.1 14.9 10.8 | 699 |
| 152 | 4.42, 2.66 | 6.01, 1.99 | 5.18, 1.48 | 16.9 19.2 16.3 | 847 |
| 160 | 1.85, 4.58 | 2.21, 3.51 | 2.45, 2.83 | 23.4 18.1 14.8 | 2032 |
| 168 | 1.17, 1.53 | 4.24, 3.93 | 3.52, 0.77 | 8.1 20.5 9.9 | 1194 |
| 176 | 2.42, 0.52 | 1.89, 1.82 | 4.74, 0.87 | 5.3 9.3 14.2 | 714 |
| 184 | 3.42, 0.57 | 2.45, 1.84 | 5.97, 1.91 | 9.2 10.1 19.0 | 843 |
| 192 | 3.38, 1.33 | 2.74, 1.72 | 4.28, 5.69 | 10.6 10.1 25.9 | 1645 |
| 200 | 3.70, 1.28 | 1.40, 1.34 | 2.01, 3.01 | 11.5 6.4 15.9 | 1464 |
| 208 | 4.09, 2.05 | 2.29, 0.47 | 2.74, 3.81 | 14.5 4.6 19.2 | 1423 |
| 216 | 4.06, 1.24 | 2.84, 0.44 | 1.95, 2.89 | 12.5 6.8 15.3 | 1185 |
| 224 | 5.00, 4.14 | 3.12, 0.72 | 1.84, 1.63 | 22.0 8.3 8.2 | 1523 |
| 232 | 1.37, 2.40 | 3.27, 0.53 | 2.59, 1.36 | 13.4 8.6 8.3 | 1351 |
| 240 | 1.90, 2.17 | 3.22, 0.59 | 2.32, 1.78 | 11.3 8.5 9.6 | 1421 |
| 248 | 1.38, 1.18 | 3.91, 0.57 | 2.61, 1.35 | 5.4 11.1 8.3 | 1052 |
| 256 | 2.24, 1.45 | 4.29, 1.86 | 1.96, 3.48 | 7.9 14.6 18.3 | 2048 |
| 264 | 2.10, 0.98 | 2.79, 2.07 | 1.32, 1.11 | 5.5 11.7 5.0 | 1511 |
| 272 | 2.10, 1.94 | 2.95, 1.96 | 1.65, 1.46 | 10.1 11.5 7.1 | 1922 |
| 280 | 1.60, 0.69 | 3.18, 2.40 | 1.86, 0.64 | 2.9 13.7 3.5 | 1327 |
| 288 | 2.38, 0.70 | 1.50, 1.36 | 2.70, 1.24 | 5.5 6.5 8.2 | 1335 |
| 296 | 1.61, 1.34 | 2.12, 0.84 | 0.83, 1.45 | 6.4 5.0 8.9 | 1765 |
| 304 | 1.83, 0.57 | 2.91, 1.20 | 1.36, 0.41 | 3.2 8.8 1.3 | 923 |
| 312 | 1.65, 0.50 | 1.21, 1.51 | 1.65, 0.24 | 2.4 7.8 1.7 | 1154 |
| 320 | 1.91, 0.16 | 1.65, 0.39 | 1.90, 0.12 | 2.7 2.1 2.6 | 339 |
| 328 | 2.12, 0.10 | 2.06, 0.19 | 2.08, 0.08 | 3.5 3.3 3.3 | 178 |
| 336 | 2.26, 0.08 | 2.33, 0.16 | 2.22, 0.07 | 4.1 4.4 3.9 | 147 |
| 344 | 2.34, 0.09 | 2.50, 0.25 | 2.30, 0.08 | 4.4 5.2 4.2 | 191 |
| 352 | 2.41, 0.06 | 2.42, 0.25 | 2.37, 0.06 | 4.7 4.9 4.5 | 174 |
| 360 | 2.49, 0.04 | 2.50, 0.11 | 2.44, 0.04 | 5.0 5.1 4.8 | 90.8 |
| 368 | 2.55, 0.03 | 2.63, 0.07 | 2.51, 0.04 | 5.3 5.6 5.1 | 65.7 |
| 376 | 2.61, 0.03 | 2.72, 0.05 | 2.57, 0.03 | 5.5 6.0 5.4 | 56.6 |
| 384 | 2.66, 0.03 | 2.80, 0.05 | 2.63, 0.03 | 5.8 6.4 5.6 | 52.4 |
| 392 | 2.71, 0.03 | 2.88, 0.05 | 2.68, 0.03 | 6.0 6.7 5.8 | 50.6 |
| 400 | 2.75, 0.03 | 2.94, 0.04 | 2.73, 0.03 | 6.1 6.9 6.0 | 50.5 |
| 408 | 2.80, 0.03 | 3.01, 0.05 | 2.78, 0.03 | 6.3 7.2 6.3 | 51.7 |
| 416 | 2.84, 0.03 | 3.08, 0.05 | 2.83, 0.03 | 6.5 7.5 6.5 | 54.3 |
| 424 | 2.88, 0.03 | 3.15, 0.05 | 2.87, 0.03 | 6.7 7.8 6.7 | 58.5 |
| 432 | 2.92, 0.03 | 3.22, 0.06 | 2.92, 0.04 | 6.9 8.1 6.9 | 64.4 |
| 440 | 2.97, 0.03 | 3.30, 0.07 | 2.98, 0.04 | 7.0 8.4 7.1 | 72.7 |
| 448 | 3.02, 0.04 | 3.39, 0.08 | 3.04, 0.05 | 7.2 8.8 7.3 | 84.3 |
| 456 | 3.07, 0.04 | 3.50, 0.09 | 3.10, 0.06 | 7.5 9.2 7.6 | 101 |
| 464 | 3.13, 0.05 | 3.63, 0.12 | 3.18, 0.07 | 7.7 9.7 7.9 | 124 |
| 472 | 3.19, 0.06 | 3.79, 0.15 | 3.28, 0.09 | 8.0 10.3 8.3 | 160 |
| 480 | 3.27, 0.08 | 4.00, 0.21 | 3.40, 0.12 | 8.3 11.1 8.8 | 218 |
| 488 | 3.38, 0.10 | 4.30, 0.33 | 3.58, 0.19 | 8.7 12.3 9.5 | 323 |
| 496 | 3.51, 0.15 | 4.74, 0.58 | 3.84, 0.36 | 9.3 14.0 10.6 | 555 |
| 504 | 3.70, 0.28 | 5.37, 1.35 | 4.17, 0.93 | 10.0 16.7 12.4 | 1241 |
| 512 | 3.79, 0.50 | 4.99, 2.74 | 3.27, 1.74 | 10.6 18.3 11.5 | 2546 |
| 520 | 4.09, 0.77 | 4.76, 4.33 | 3.07, 1.21 | 11.9 22.2 9.3 | 3145 |
| 528 | 3.87, 1.92 | 0.88, 4.11 | 2.92, 1.23 | 13.6 24.0 8.9 | 4675 |
| 536 | 2.62, 1.33 | 1.12, 2.07 | 3.06, 1.12 | 8.3 12.0 9.0 | 3364 |
| 544 | 3.09, 0.85 | 1.75, 1.65 | 3.24, 1.83 | 8.5 8.3 11.7 | 2967 |
| 552 | 3.49, 1.28 | 1.62, 2.18 | 1.75, 1.83 | 10.8 11.6 9.4 | 3943 |
| 560 | 3.11, 2.00 | 0.63, 1.44 | 1.87, 0.93 | 12.0 10.2 4.7 | 3660 |
| 568 | 2.38, 1.68 | 1.00, 0.62 | 2.24, 0.78 | 9.2 2.1 5.2 | 2549 |
| 576 | 2.36, 2.13 | 1.39, 0.40 | 2.28, 1.30 | 11.3 1.3 7.3 | 2949 |
| 584 | 1.05, 1.54 | 1.57, 0.35 | 1.45, 0.94 | 8.5 1.7 3.9 | 2810 |
| 592 | 1.26, 0.61 | 1.67, 0.22 | 1.62, 0.38 | 2.0 1.8 1.9 | 1234 |
| 600 | 1.59, 0.30 | 1.82, 0.13 | 1.85, 0.19 | 1.7 2.3 2.4 | 603 |
| 608 | 1.82, 0.18 | 1.94, 0.09 | 2.00, 0.12 | 2.3 2.7 3.0 | 366 |
| 616 | 1.98, 0.12 | 2.04, 0.07 | 2.11, 0.08 | 2.9 3.1 3.4 | 253 |
| 624 | 2.09, 0.09 | 2.11, 0.06 | 2.19, 0.06 | 3.3 3.4 3.8 | 189 |
| 632 | 2.18, 0.07 | 2.18, 0.05 | 2.26, 0.05 | 3.7 3.7 4.0 | 148 |
| 640 | 2.24, 0.05 | 2.23, 0.04 | 2.31, 0.04 | 4.0 3.9 4.3 | 120 |
| 648 | 2.30, 0.04 | 2.28, 0.04 | 2.35, 0.03 | 4.2 4.1 4.4 | 100 |
| 656 | 2.34, 0.04 | 2.32, 0.03 | 2.39, 0.03 | 4.4 4.3 4.6 | 85.3 |
| 664 | 2.38, 0.03 | 2.35, 0.03 | 2.42, 0.02 | 4.6 4.4 4.7 | 73.8 |
| 672 | 2.42, 0.03 | 2.38, 0.02 | 2.45, 0.02 | 4.7 4.6 4.8 | 64.7 |
| 680 | 2.44, 0.02 | 2.41, 0.02 | 2.47, 0.02 | 4.8 4.7 4.9 | 57.3 |

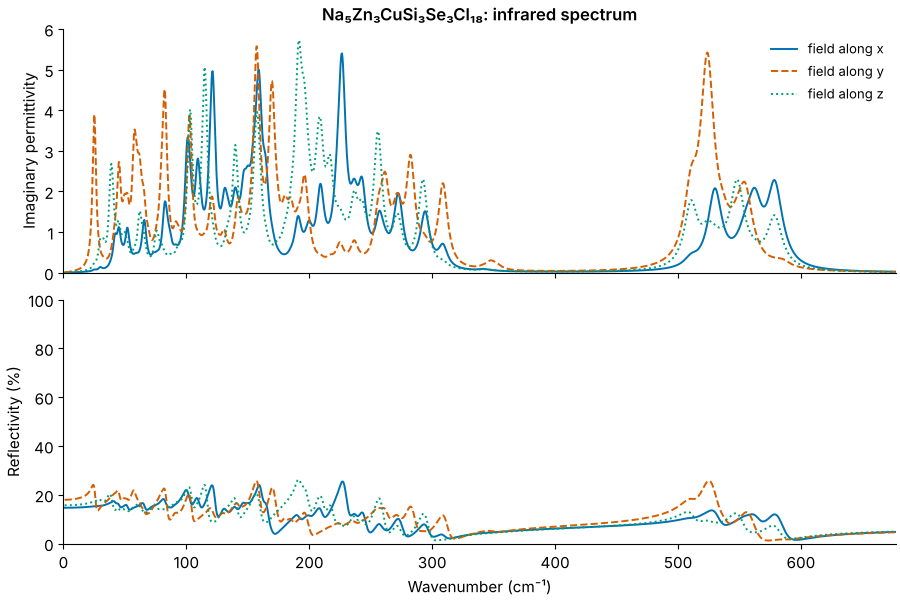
The imaginary permittivity (top) and the reflectivity at normal incidence (bottom) of polymorph F1 of Na5Zn3CuSi3Se3Cl18, for light polarised along each Cartesian axis. Each line has an assumed width of 3 cm⁻¹ plus 2% of its frequency.

Without damping, the widest bands of negative permittivity are 579–584 cm⁻¹ along x; 524–532 cm⁻¹ along y; 256–261 cm⁻¹ along z.

## Error bars

The whole strength is 5244 ± 51 km/mol per formula unit. Worked out again, it changes by 50.3 with the Born charges raised by the program's estimate of their error.

The error bars are numerical, and rounded up. They leave out the functional's own error, which is usually the larger, and all effects of temperature.

## Limits

Widths are assumed. Overtones, combinations, free carriers and the shifts that a powder's grains cause are left out.
